# Work function: Ba3Ta4Ga13, polymorph S3

The slabs' levels are VASP's, in r²SCAN+rVV10.

Ba3Ta4Ga13 is treated as an alloy, with no charges.

## Set-up

The slabs are cut from polymorph S3, as DFT relaxed it. The slabs are those of the surface energies, with the same indices.

As it is calculated here, without spin or U, the crystal is a metal, so it has a work function and no band edges. That is the energy from the Fermi level to the vacuum just outside a face.

## The (401) face

The slab has 80 atoms in 2 repeats of the crystal, and as cut is 12.7 Å thick. No thicker one was run in DFT.

This is VASP's electrostatic energy of an electron, averaged over planes, on the slab's own zero. Each pair is a height above the slab's middle in Å and the energy in eV.

```
−13.75 4.907; −13.25 4.908; −12.75 4.908; −12.25 4.909; −11.75 4.910; −11.25 4.911; −10.75 4.913; −10.25 4.913; −9.75 4.912; −9.25 4.904; −8.75 4.875; −8.25 4.781; −7.75 4.484; −7.25 3.559; −6.75 0.457; −6.25 −2.892; −5.75 −2.731; −5.25 −3.015; −4.75 −5.026; −4.25 −7.765; −3.75 −8.350; −3.25 −6.753; −2.75 −4.931; −2.25 −5.036; −1.75 −5.937; −1.25 −5.991; −0.75 −5.865; −0.25 −7.758; 0.25 −7.222; 0.75 −3.455; 1.25 −2.128; 1.75 −5.147; 2.25 −8.747; 2.75 −8.083; 3.25 −5.372; 3.75 −4.492; 4.25 −6.279; 4.75 −6.715; 5.25 −6.083; 5.75 −4.947; 6.25 −3.050; 6.75 0.532; 7.25 3.627; 7.75 4.712; 8.25 5.049; 8.75 5.159; 9.25 5.195; 9.75 5.207; 10.25 5.211; 10.75 5.213; 11.25 5.213; 11.75 5.213; 12.25 5.213; 12.75 5.213; 13.25 5.213; 13.75 5.213
```

The vacuum level, read 1.5 Å from the cell's edge, is 4.908 eV below the slab and 5.213 above it. It changes by 0.002 eV over the next 0.7 Å inward.

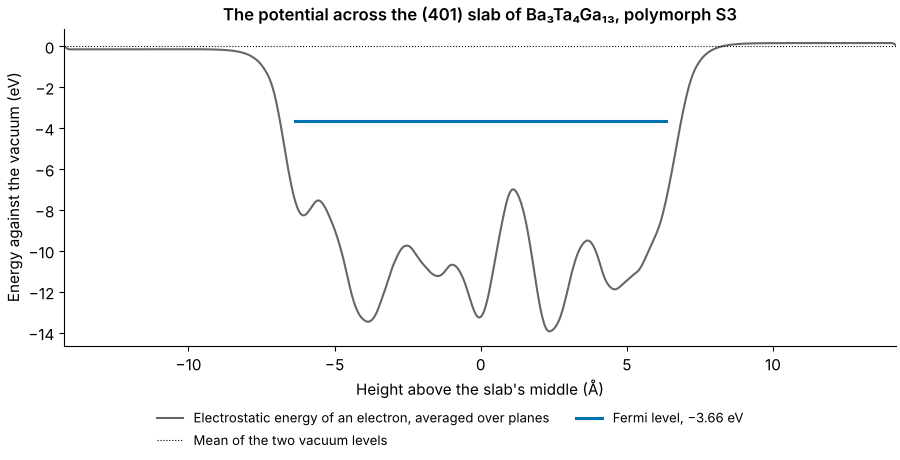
The potential across the (401) slab in r²SCAN+rVV10, with its Fermi level. The step at the cell's edge is the dipole correction.

```
 E-fermi :   1.4013     XC(G=0):  -5.9097     alpha+bet : -6.4171
```

The slab's Fermi level is 1.401 eV, so its work function is 3.51 and 3.81 eV below and above.

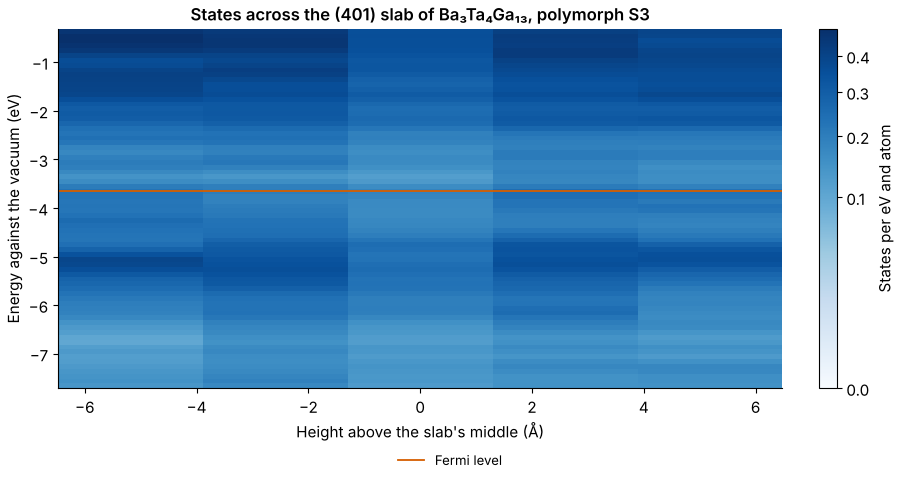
The density of states in slices across the (401) slab in r²SCAN+rVV10, counting only what lies within the atoms' spheres, with each atom shared between its two nearest slices. It comes from a 8×1×1 mesh with each level broadened by a Gaussian of 0.1 eV, so edges are blurred and a wide band can show false dips. The colour scale is stretched at its low end, so that faint states show.

## Result and limits

In r²SCAN+rVV10 the work function is 3.51 and 3.81 eV on the two sides of (401). The faces are clean and in vacuum. Water, adsorbates or another termination add dipoles, which would move these levels. Spin–orbit coupling is left out. (401) is at PET-MAD's geometry, and has no error bar.
